# Bound pairs of defects: Rb3Sb5Br28, polymorph S1

The nominal charges in Rb3Sb5Br28 are Rb +1, Sb +5 and Br -1.

Defects of opposite charge attract, and two antisites that undo each other can sit side by side. So the cheapest neutral exchanges or pairs of vacancies were put in one cell and relaxed, the first on its chosen site and the second on the nearest site of its kind. A vacancy near its own interstitial wasn't tried. Such a pair may heal, but where it doesn't it can be much cheaper than the two apart. Such a cell is neutral, but its dipole still meets its images. That is taken away as for two point charges, of the size that the two have when apart, in the static permittivity, and half of it joins the error bar, taken at their nominal charges if those are larger.

The supercell of 72 atoms, the settings of VASP's r²SCAN+rVV10, the formation energy and the crystal's chemical potentials are those of the native point defects. There the perfect cell's energy was −1121.2005 eV, and HSE06's band edges gave E_v = −0.898 eV and a gap of 1.56 eV.

## The Br vacancy with the Rb vacancy

The two sites are 4.88 Å apart in the perfect crystal. VASP printed this energy after each step of the relaxation, in eV, and then these last iterations.

```
   1 F= -.10877551E+04 E0= -.10877403E+04  d E =-.295690E-01
   1 F= -.10879531E+04 E0= -.10879421E+04  d E =-.108795E+04
   2 F= -.10880862E+04 E0= -.10880823E+04  d E =-.108809E+04
   3 F= -.10877678E+04 E0= -.10877647E+04  d E =-.108777E+04
   4 F= -.10881655E+04 E0= -.10881603E+04  d E =-.108817E+04
   5 F= -.10881665E+04 E0= -.10881621E+04  d E =-.108817E+04
   6 F= -.10878975E+04 E0= -.10878967E+04  d E =-.108790E+04
   7 F= -.10884057E+04 E0= -.10884032E+04  d E =-.108841E+04
   8 F= -.10884804E+04 E0= -.10884783E+04  d E =-.108848E+04
   9 F= -.10881010E+04 E0= -.10880989E+04  d E =-.108810E+04
  10 F= -.10885002E+04 E0= -.10884979E+04  d E =-.108850E+04
  11 F= -.10885505E+04 E0= -.10885489E+04  d E =-.108855E+04
  12 F= -.10885952E+04 E0= -.10885942E+04  d E =-.108860E+04
  13 F= -.10886472E+04 E0= -.10886466E+04  d E =-.108865E+04
  14 F= -.10887246E+04 E0= -.10887246E+04  d E =-.108872E+04
  15 F= -.10887972E+04 E0= -.10887972E+04  d E =-.108880E+04
  16 F= -.10888598E+04 E0= -.10888598E+04  d E =-.108886E+04
  17 F= -.10889178E+04 E0= -.10889178E+04  d E =-.108892E+04
  18 F= -.10888354E+04 E0= -.10888354E+04  d E =-.108884E+04
  19 F= -.10889609E+04 E0= -.10889609E+04  d E =-.108896E+04
  20 F= -.10889739E+04 E0= -.10889739E+04  d E =-.108897E+04
  21 F= -.10890073E+04 E0= -.10890073E+04  d E =-.108901E+04
  22 F= -.10890245E+04 E0= -.10890245E+04  d E =-.108902E+04
  23 F= -.10890450E+04 E0= -.10890450E+04  d E =-.108904E+04
  24 F= -.10890678E+04 E0= -.10890678E+04  d E =-.108907E+04
  25 F= -.10890440E+04 E0= -.10890440E+04  d E =-.108904E+04
  26 F= -.10890826E+04 E0= -.10890826E+04  d E =-.108908E+04
  27 F= -.10890912E+04 E0= -.10890912E+04  d E =-.108909E+04
  28 F= -.10890995E+04 E0= -.10890995E+04  d E =-.108910E+04
  29 F= -.10891037E+04 E0= -.10891037E+04  d E =-.108910E+04
  30 F= -.10891119E+04 E0= -.10891119E+04  d E =-.108911E+04
  31 F= -.10891168E+04 E0= -.10891168E+04  d E =-.108912E+04
  32 F= -.10891222E+04 E0= -.10891222E+04  d E =-.108912E+04
  33 F= -.10891257E+04 E0= -.10891257E+04  d E =-.108913E+04
  34 F= -.10891312E+04 E0= -.10891312E+04  d E =-.108913E+04
  35 F= -.10891340E+04 E0= -.10891340E+04  d E =-.108913E+04
  36 F= -.10891359E+04 E0= -.10891359E+04  d E =-.108914E+04
  37 F= -.10891378E+04 E0= -.10891378E+04  d E =-.108914E+04
  38 F= -.10891380E+04 E0= -.10891380E+04  d E =-.108914E+04
  39 F= -.10891372E+04 E0= -.10891372E+04  d E =-.108914E+04
  40 F= -.10891382E+04 E0= -.10891382E+04  d E =-.108914E+04
  41 F= -.10891400E+04 E0= -.10891400E+04  d E =-.108914E+04
   1 F= -.10891406E+04 E0= -.10891406E+04  d E =-.333113E-21

       N       E                     dE             d eps       ncg     rms          rms(c)
DAV:   1    -0.108914054897E+04   -0.10891E+04   -0.76831E-05   280   0.163E-02    0.652E-03
DAV:   2    -0.108914055118E+04   -0.22055E-05   -0.24029E-05   272   0.808E-03    0.613E-03
DAV:   3    -0.108914055197E+04   -0.79217E-06   -0.82492E-06   272   0.396E-03
   1 F= -.10891406E+04 E0= -.10891406E+04  d E =-.333113E-21

  free  energy   TOTEN  =     -1089.14055197 eV
  energy  without entropy=    -1089.14055197  energy(sigma->0) =    -1089.14055197
```

With the other k-point the same atoms gave this.

```
   1 F= -.10891377E+04 E0= -.10891377E+04  d E =-.224057E-13
```

Among the native defects, the two relaxed states gave these values.

| State | E_defect − E_perfect (eV) | Far atoms' constant (V) | E_corr (eV) | E_f against the pure elements, at E_F = 0 (eV) |
|---|---|---|---|---|
| Br vacancy at +1 | 13.782 | 0.062 | 0.148 | −0.03 |
| Rb vacancy at −1 | 18.261 | 0.043 | 0.253 | 5.78 |

The pair's cell lies −1089.1406 − (−1121.2005) = 32.060 eV from the perfect one, and its largest force ended at 0.032 eV/Å. The relaxation and the second sampling of k took 232 min of wall time on 16 CPU cores. Far apart the two are cheapest at charges +1 and −1, where they cost (13.782) + (0.148) + (18.261) + (0.253) = 32.445 eV, counting each one's difference and its correction. Two such point charges attract by 0.481 eV among their images and by 0.428 eV alone, so +0.054 eV is added to the pair's cell. Their binding energy is 32.445 − (32.114) = 0.33 ± 0.10 eV, where a positive value means that they attract. The error bar covers the k-points, the corrections and the three relaxations, and leaves out strain between images and the functional. With the removed atoms returned to their reservoirs, the pair costs 0.90 eV when fixed by the rival phases.

At the undoped crystal's Fermi level at 600 K a lone defect can take another charge. In their lowest charges there, the two cost 1.00 eV when fixed by the rival phases, so against those the neutral pair is bound by 0.10 eV. A charged pair wasn't tried, and could bind more.

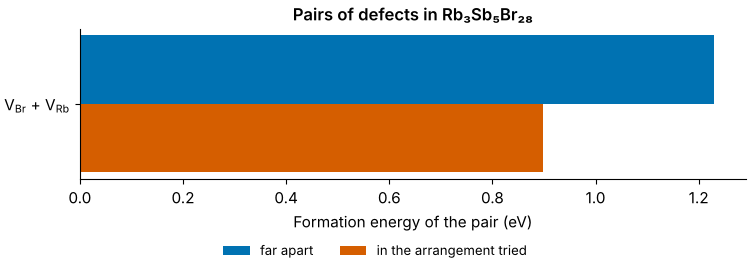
Each neutral pair's formation energy with its two defects far apart, and with the second on the nearest site of its kind to the first one's chosen site, which needn't be the closest pair in the crystal. The difference is their binding energy. A subscript is the site.

One arrangement of each pair was tried: the first defect on its chosen site, and the second on the nearest to that, which needn't be its own best. Another may bind more strongly.
